# Thermoelectric transport: Ca3Sc2Cr2S3F18, polymorph F1

The bands are VASP's, in r²SCAN, with a Hubbard U where the polymorph has one.

The nominal charges in Ca3Sc2Cr2S3F18 are Ca +2, Sc +3, Cr +6, S -2 and F -1.

## Thermoelectric transport in Ca3Sc2Cr2S3F18 (F1)

The values are those of one ordering, F1-1, which stands for 99% of the polymorph at 300 K. The other orderings are left out, and so is the scattering by disorder. The bands, and any rates of scattering, are those of the calculation of the carriers.

### From the bands alone

The Seebeck coefficient S is the mean entropy that a carrier takes with it, over its charge. It depends on how the time between collisions changes with energy, and not on its size, so with few carriers, all of one kind, the bands nearly settle it. Rigid bands are filled to each doping. Two simple models show how much it hangs on the scattering: one time for all carriers, and a rate in proportion to the density of states, as sound waves give. σ/τ is the conductivity for each second of that one time. A mean S is tr(σS)/tr σ, in which each direction counts by its conductivity, so off-diagonal terms can put it outside the three entries shown. The second model's rate can turn the sign of S, which is that model's doing and no prediction. Where heat excites about as many carriers as the doping gives, electrons and holes cancel in S, which then hangs on the gap and on the ratio of their times.

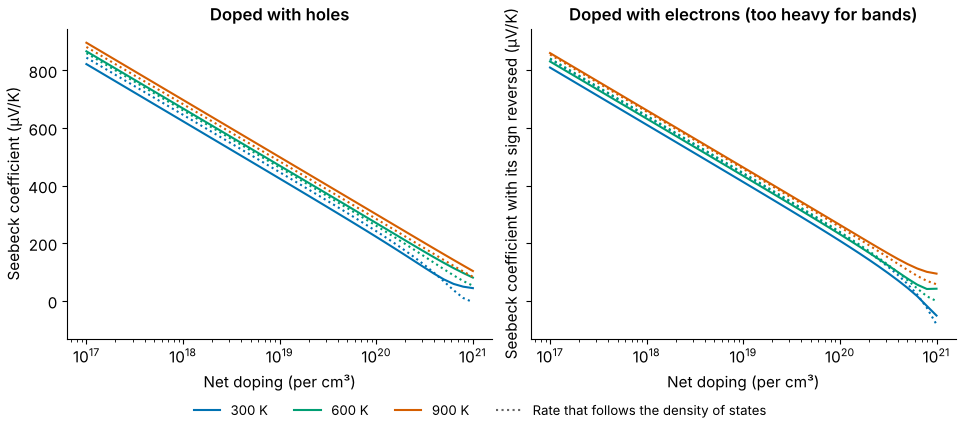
The Seebeck coefficient of Ca3Sc2Cr2S3F18 (F1) from its bands alone, for grains side by side. Solid lines give every carrier the same time between collisions, and dotted ones a rate of scattering in proportion to the density of states. Where the carriers are too heavy for bands, the values are only formal.

With holes, BoltzTraP2's sums give the following, with S in μV/K:

| T (K) | Net doping per cm³ | Fermi level into the band (eV) | S xx | S yy | S zz | Mean S | Mean S in the second model | σ/τ (S/(m s)) |
| --- | --- | --- | --- | --- | --- | --- | --- | --- |
| 300 | 10¹⁷ | −0.206 | +822 | +757 | +746 | +822 | +845 | 1.19×10¹⁵ |
| 300 | 3×10¹⁷ | −0.177 | +727 | +662 | +651 | +727 | +750 | 3.57×10¹⁵ |
| 300 | 10¹⁸ | −0.146 | +624 | +558 | +548 | +624 | +646 | 1.19×10¹⁶ |
| 300 | 3×10¹⁸ | −0.118 | +529 | +464 | +453 | +529 | +551 | 3.57×10¹⁶ |
| 300 | 10¹⁹ | −0.086 | +425 | +360 | +349 | +425 | +447 | 1.19×10¹⁷ |
| 300 | 3×10¹⁹ | −0.056 | +329 | +264 | +253 | +329 | +351 | 3.56×10¹⁷ |
| 300 | 10²⁰ | −0.021 | +222 | +158 | +147 | +222 | +242 | 1.18×10¹⁸ |
| 300 | 3×10²⁰ | +0.022 | +121 | +68 | +55 | +121 | +131 | 3.42×10¹⁸ |
| 300 | 10²¹ | +0.118 | +44 | +45 | +32 | +44 | −4 | 8.60×10¹⁸ |
| 600 | 10¹⁷ | −0.439 | +866 | +822 | +809 | +866 | +860 | 1.03×10¹⁵ |
| 600 | 3×10¹⁷ | −0.382 | +772 | +728 | +714 | +772 | +765 | 3.08×10¹⁵ |
| 600 | 10¹⁸ | −0.320 | +668 | +624 | +610 | +668 | +662 | 1.03×10¹⁶ |
| 600 | 3×10¹⁸ | −0.263 | +573 | +529 | +516 | +573 | +567 | 3.07×10¹⁶ |
| 600 | 10¹⁹ | −0.201 | +470 | +426 | +412 | +470 | +463 | 1.02×10¹⁷ |
| 600 | 3×10¹⁹ | −0.143 | +375 | +331 | +318 | +375 | +367 | 3.06×10¹⁷ |
| 600 | 10²⁰ | −0.076 | +270 | +229 | +215 | +270 | +261 | 1.00×10¹⁸ |
| 600 | 3×10²⁰ | −0.006 | +175 | +140 | +126 | +175 | +159 | 2.88×10¹⁸ |
| 600 | 10²¹ | +0.105 | +81 | +53 | +49 | +81 | +53 | 7.83×10¹⁸ |
| 900 | 10¹⁷ | −0.689 | +896 | +860 | +853 | +896 | +882 | 8.71×10¹⁴ |
| 900 | 3×10¹⁷ | −0.604 | +802 | +765 | +758 | +802 | +787 | 2.61×10¹⁵ |
| 900 | 10¹⁸ | −0.510 | +698 | +662 | +654 | +698 | +683 | 8.70×10¹⁵ |
| 900 | 3×10¹⁸ | −0.425 | +603 | +567 | +560 | +603 | +588 | 2.61×10¹⁶ |
| 900 | 10¹⁹ | −0.331 | +499 | +463 | +456 | +499 | +485 | 8.69×10¹⁶ |
| 900 | 3×10¹⁹ | −0.245 | +405 | +369 | +362 | +405 | +390 | 2.60×10¹⁷ |
| 900 | 10²⁰ | −0.147 | +301 | +266 | +259 | +301 | +285 | 8.53×10¹⁷ |
| 900 | 3×10²⁰ | −0.050 | +206 | +173 | +168 | +206 | +188 | 2.45×10¹⁸ |
| 900 | 10²¹ | +0.086 | +104 | +73 | +82 | +104 | +84 | 6.90×10¹⁸ |

With four different tenths of the k-points left out of the fit, the mean S at 300 K and 10¹⁹ holes per cm³ is +424.6, +424.7, +424.6 and +424.7.

With electrons, which are too heavy for band transport, so that these are formal values, BoltzTraP2's sums give the following, with S in μV/K:

| T (K) | Net doping per cm³ | Fermi level into the band (eV) | S xx | S yy | S zz | Mean S | Mean S in the second model | σ/τ (S/(m s)) |
| --- | --- | --- | --- | --- | --- | --- | --- | --- |
| 300 | 10¹⁷ | −0.206 | −810 | −768 | −819 | −810 | −839 | 3.28×10¹⁴ |
| 300 | 3×10¹⁷ | −0.178 | −716 | −674 | −725 | −715 | −745 | 9.82×10¹⁴ |
| 300 | 10¹⁸ | −0.147 | −612 | −570 | −621 | −612 | −641 | 3.27×10¹⁵ |
| 300 | 3×10¹⁸ | −0.118 | −517 | −475 | −527 | −517 | −546 | 9.82×10¹⁵ |
| 300 | 10¹⁹ | −0.087 | −413 | −372 | −425 | −413 | −442 | 3.27×10¹⁶ |
| 300 | 3×10¹⁹ | −0.057 | −317 | −277 | −334 | −317 | −346 | 9.78×10¹⁶ |
| 300 | 10²⁰ | −0.021 | −209 | −176 | −251 | −209 | −236 | 3.22×10¹⁷ |
| 300 | 3×10²⁰ | +0.024 | −102 | −100 | −247 | −102 | −124 | 9.16×10¹⁷ |
| 300 | 10²¹ | +0.160 | +51 | −9 | −280 | +51 | +82 | 1.17×10¹⁸ |
| 600 | 10¹⁷ | −0.434 | −831 | −848 | −1173 | −831 | −842 | 2.71×10¹⁴ |
| 600 | 3×10¹⁷ | −0.378 | −737 | −753 | −1078 | −737 | −747 | 8.12×10¹⁴ |
| 600 | 10¹⁸ | −0.315 | −633 | −649 | −974 | −633 | −643 | 2.71×10¹⁵ |
| 600 | 3×10¹⁸ | −0.258 | −538 | −555 | −879 | −538 | −548 | 8.11×10¹⁵ |
| 600 | 10¹⁹ | −0.196 | −434 | −451 | −776 | −434 | −444 | 2.70×10¹⁶ |
| 600 | 3×10¹⁹ | −0.137 | −338 | −357 | −681 | −338 | −348 | 8.04×10¹⁶ |
| 600 | 10²⁰ | −0.069 | −232 | −256 | −575 | −232 | −240 | 2.62×10¹⁷ |
| 600 | 3×10²⁰ | +0.006 | −128 | −170 | −467 | −128 | −131 | 7.18×10¹⁷ |
| 600 | 10²¹ | +0.149 | −42 | −80 | −267 | −42 | +1 | 1.36×10¹⁸ |
| 900 | 10¹⁷ | −0.675 | −860 | −894 | −1122 | −860 | −855 | 2.21×10¹⁴ |
| 900 | 3×10¹⁷ | −0.590 | −766 | −799 | −1027 | −766 | −761 | 6.63×10¹⁴ |
| 900 | 10¹⁸ | −0.497 | −662 | −695 | −923 | −662 | −657 | 2.21×10¹⁵ |
| 900 | 3×10¹⁸ | −0.411 | −567 | −601 | −829 | −567 | −562 | 6.62×10¹⁵ |
| 900 | 10¹⁹ | −0.317 | −463 | −497 | −724 | −463 | −458 | 2.20×10¹⁶ |
| 900 | 3×10¹⁹ | −0.230 | −368 | −403 | −628 | −369 | −363 | 6.56×10¹⁶ |
| 900 | 10²⁰ | −0.131 | −264 | −300 | −519 | −264 | −257 | 2.13×10¹⁷ |
| 900 | 3×10²⁰ | −0.029 | −169 | −209 | −409 | −169 | −156 | 5.86×10¹⁷ |
| 900 | 10²¹ | +0.128 | −95 | −118 | −249 | −95 | −58 | 1.41×10¹⁸ |

With four different tenths of the k-points left out of the fit, the mean S at 300 K and 10¹⁹ electrons per cm³ is −412.7, −412.8, −412.7 and −412.7.

### Limits

The error bar on a Seebeck coefficient from the bands alone is its largest change when a tenth of the k-points is left out of the fit. That covers the sampling alone, and not the functional or the model. Along [−1 1 2] and [0 2 −1] the holes' mass is over 3, so their motion that way would be by hopping, and band transport's values along it aren't to be believed. U − J is 2.5 eV on Cr d, as fixed by matching HSE06's moment in this compound. The moments were started parallel, as in the lowest of the calculated orders that fit this cell, and the cell ended with 12.0 μB. That state is kept at every temperature. That parts the two spins' edges by 6 meV for holes and 242 meV for electrons. Once heat disorders the moments both spins would count alike, which can double a band's effective density of states and add up to (k/e) ln 2 to the size of its Seebeck coefficient. Any open shell's filling is the one in which the run settled, and wasn't compared with others. No power factor is given. Moments that heat has disordered would scatter the carriers and change their bands, which this calculation leaves out. The electrons are so heavy that they may hop, and the Seebeck coefficient of a band then doesn't apply. The bands are taken as rigid, and as they are at 0 K. Whether the crystal can be doped so far, or survives these temperatures, isn't decided here.
